# The search for the structures of K2AgPb3AuO6 (part 1 of 2)

The nominal charges in K2AgPb3AuO6 are K +1, Ag +1, Pb +2, Au +3 and O -2. A search relaxed 28183 starts, in cells of up to 52 atoms, and found 3037 distinct states, numbered from the lowest. These energies come from a learned interatomic potential, not from DFT, and are for static structures at zero pressure. They are in meV per atom above the lowest state. A structure is given by its space group, its conventional cell in Å and degrees, and one atom of each site, with its Wyckoff position and fractional coordinates. Wave vectors and meshes refer to the primitive cell that was calculated, which isn't always the one printed. An atom's neighbours are those within 1.2 times the distance of its nearest, with each distance scaled by the two atoms' covalent radii, and any within the sum of those radii.

## The course of the search

Of the states, 9 lie within 5 meV/atom of the lowest, 9 within 10, 154 within 25, 921 within 50 and 2015 within 100. After the first search, 3 more lineages each began from starts of their own, and then all were merged. Before the merger the first search ended at 0.0 meV/atom, and the others at 0.0, 0.0 and 0.0. Of the single starts from known types or random cells, 3 relaxed straight to the lowest state, or were merged with one that did; a search can also get there by changing other states. Within 50 meV/atom of it, starts reached 912 states, 630 of them only once and 50 twice. By the Chao1 estimate about 3885 more in that range were missed.

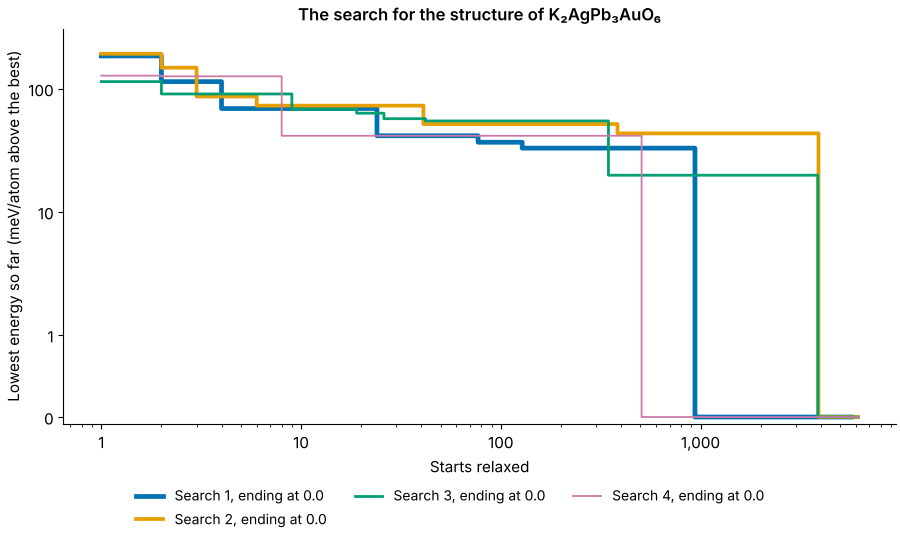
The lowest energy against the number of starts in 4 independent searches, which ended at 0.0, 0.0, 0.0 and 0.0 meV/atom above the lowest state. They were then merged, and 3,960 more starts, not shown, found nothing lower. The energy axis is linear up to 1 meV/atom and logarithmic above.

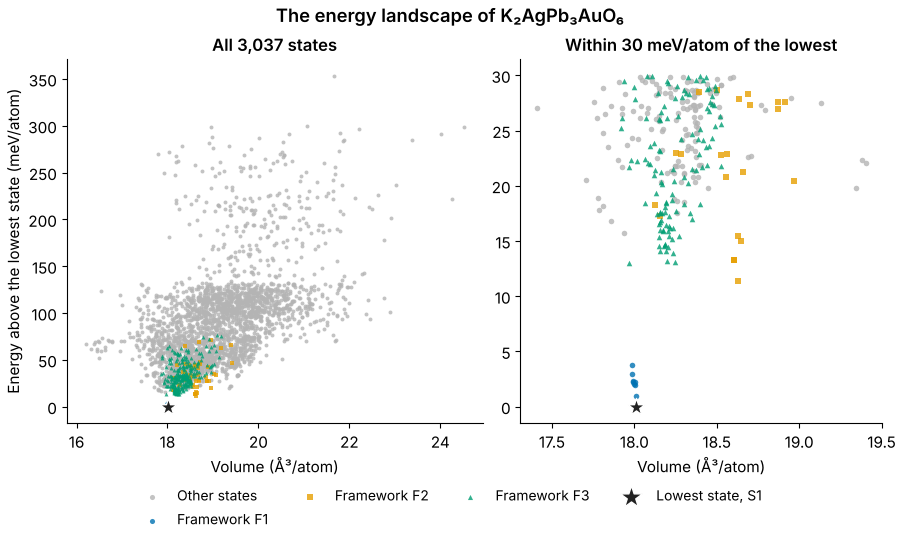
The energy and volume of the 3,037 states that the search relaxed fully, of which 287 lie within 30 meV/atom of the lowest. The lowest, S1, has space group P-1 and 18.01 Å³/atom. Only the lower starts were followed to the end, so high states are under-counted. A framework's colour marks any state that loosely matches its geometry, in a cell of any size.

## The low-lying structures

S1, with 13 atoms in the cell that was calculated:
P-1; a 5.936, b 6.565, c 6.883, α 62.5, β 85.0, γ 80.0
K 1h 0.500 0.500 0.500
K 1g 0.000 0.500 0.500
Ag 1a 0.000 0.000 0.000
Pb 2i 0.510 0.858 0.791
Pb 1b 0.000 0.000 0.500
Au 1c 0.000 0.500 0.000
O 2i 0.815 0.325 0.265
O 2i 0.801 0.094 0.730
O 2i 0.305 0.157 0.505
K has 6 O at 2.62–2.81 Å; Ag has 2 O at 2.07 Å; Pb has 4 or 6 O at 2.15–2.59 Å; Au has 2 O at 2.00 Å.
Volume 18.01 Å³/atom. Energy 0.0 meV/atom.
By those neighbours, the K polyhedra share faces with one another and form chains; no two Ag share an anion; the Pb polyhedra share edges with one another and form chains; no two Au share an anion. All the bonds between cations and anions together form a three-dimensional network.

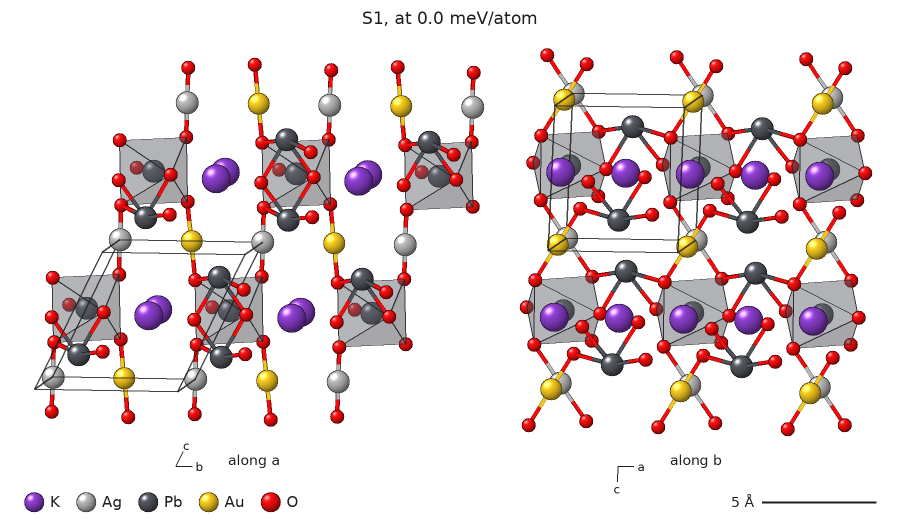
S1, at 0.0 meV/atom, seen along a (left) and along b (right), with its conventional cell outlined. Polyhedra are drawn round Pb where four to nine neighbours enclose it, and the bonds of K are left out.

S2, with 52 atoms in the cell that was calculated:
P1; a 5.932, b 6.907, c 23.148, α 85.0, β 83.7, γ 85.2
K 0.620 0.761 0.877
K 0.121 0.755 0.876
K 0.875 0.238 0.623
K 0.370 0.256 0.626
K 0.118 0.774 0.378
K 0.622 0.761 0.376
K 0.372 0.258 0.126
K 0.872 0.256 0.126
Ag 0.997 0.008 0.001
Ag 0.246 0.504 0.751
Ag 0.617 0.263 0.376
Ag 0.746 0.511 0.250
Pb 0.722 0.226 0.785
Pb 0.522 0.288 0.965
Pb 0.246 0.004 0.751
Pb 0.957 0.727 0.539
Pb 0.769 0.781 0.716
Pb 0.497 0.510 0.501
Pb 0.211 0.229 0.287
Pb 0.045 0.295 0.463
Pb 0.744 0.011 0.252
Pb 0.471 0.727 0.037
Pb 0.270 0.788 0.217
Pb 0.996 0.508 0.001
Au 0.120 0.257 0.876
Au 0.378 0.751 0.626
Au 0.495 0.010 0.501
Au 0.871 0.757 0.127
O 0.892 0.436 0.919
O 0.349 0.079 0.832
O 0.821 0.784 0.978
O 0.421 0.727 0.775
O 0.340 0.590 0.962
O 0.902 0.923 0.790
O 0.146 0.928 0.669
O 0.609 0.573 0.583
O 0.071 0.280 0.726
O 0.661 0.228 0.523
O 0.591 0.084 0.711
O 0.152 0.429 0.540
O 0.378 0.447 0.420
O 0.857 0.086 0.332
O 0.328 0.792 0.478
O 0.919 0.733 0.275
O 0.840 0.590 0.462
O 0.400 0.930 0.291
O 0.642 0.936 0.170
O 0.100 0.579 0.083
O 0.573 0.287 0.228
O 0.171 0.231 0.024
O 0.091 0.091 0.212
O 0.652 0.425 0.040
K has 6 O at 2.62–2.84 Å; Ag has 2 O at 2.05–2.08 Å; Pb has 4 or 6 O at 2.15–2.62 Å; Au has 2 O at 2.00–2.01 Å.
Volume 18.01 Å³/atom. Energy +1.0 meV/atom.
By those neighbours, the K polyhedra share faces with one another and form chains; no two Ag share an anion; the Pb polyhedra share edges with one another and form chains; no two Au share an anion. All the bonds between cations and anions together form a three-dimensional network.

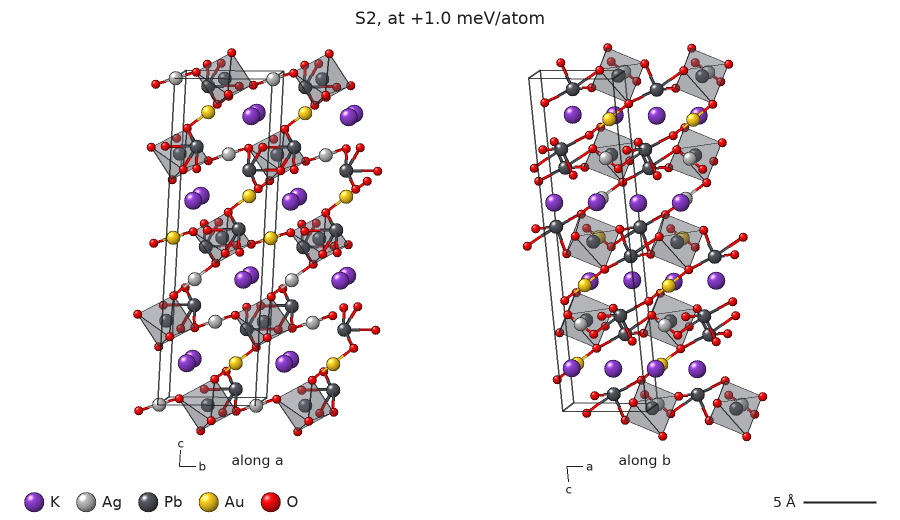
S2, at +1.0 meV/atom, seen along a (left) and along b (right), with its conventional cell outlined. Polyhedra are drawn round Pb where four to nine neighbours enclose it, and the bonds of K are left out.

S3, with 52 atoms in the cell that was calculated:
P1; a 5.929, b 6.903, c 23.162, α 85.0, β 83.7, γ 85.2
K 0.621 0.764 0.878
K 0.123 0.751 0.875
K 0.876 0.238 0.624
K 0.372 0.252 0.625
K 0.118 0.776 0.378
K 0.621 0.768 0.377
K 0.373 0.254 0.125
K 0.872 0.261 0.126
Ag 0.997 0.007 0.000
Ag 0.248 0.503 0.750
Ag 0.747 0.513 0.253
Ag 0.873 0.759 0.127
Pb 0.724 0.225 0.785
Pb 0.523 0.287 0.965
Pb 0.247 0.003 0.751
Pb 0.959 0.725 0.540
Pb 0.771 0.780 0.716
Pb 0.497 0.508 0.501
Pb 0.223 0.238 0.286
Pb 0.036 0.292 0.463
Pb 0.748 0.013 0.251
Pb 0.460 0.723 0.038
Pb 0.282 0.795 0.217
Pb 0.995 0.507 0.001
Au 0.119 0.255 0.876
Au 0.378 0.748 0.627
Au 0.497 0.008 0.501
Au 0.617 0.270 0.375
O 0.891 0.433 0.920
O 0.349 0.078 0.832
O 0.823 0.783 0.978
O 0.422 0.726 0.775
O 0.341 0.589 0.962
O 0.903 0.922 0.790
O 0.147 0.926 0.669
O 0.609 0.570 0.583
O 0.073 0.279 0.726
O 0.666 0.227 0.523
O 0.592 0.083 0.711
O 0.154 0.426 0.540
O 0.385 0.447 0.419
O 0.849 0.092 0.332
O 0.327 0.790 0.479
O 0.920 0.738 0.276
O 0.840 0.591 0.462
O 0.402 0.934 0.291
O 0.636 0.938 0.171
O 0.109 0.579 0.082
O 0.574 0.292 0.227
O 0.170 0.229 0.024
O 0.092 0.094 0.211
O 0.651 0.424 0.041
K has 6 O at 2.61–2.84 Å; Ag has 2 O at 2.05–2.08 Å; Pb has 4 or 6 O at 2.14–2.61 Å; Au has 2 O at 2.00–2.01 Å.
Volume 18.00 Å³/atom. Energy +2.0 meV/atom.
By those neighbours, the K polyhedra share faces with one another and form chains; no two Ag share an anion; the Pb polyhedra share edges with one another and form chains; no two Au share an anion. All the bonds between cations and anions together form a three-dimensional network.

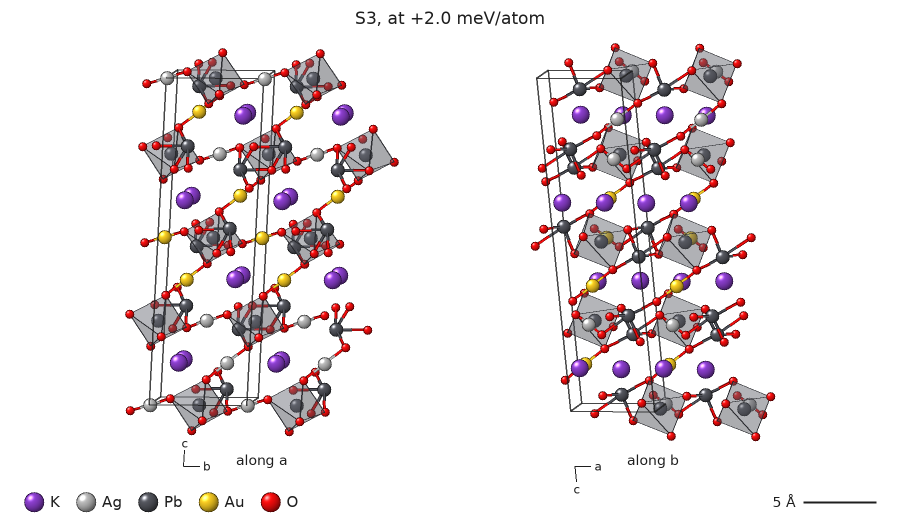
S3, at +2.0 meV/atom, seen along a (left) and along b (right), with its conventional cell outlined. Polyhedra are drawn round Pb where four to nine neighbours enclose it, and the bonds of K are left out.

S4, with 52 atoms in the cell that was calculated:
P1; a 5.928, b 12.200, c 13.140, α 90.0, β 80.0, γ 90.0
K 0.496 0.747 0.626
K 0.997 0.747 0.627
K 0.508 0.252 0.874
K 0.006 0.238 0.874
K 0.496 0.747 0.126
K 0.997 0.753 0.127
K 0.506 0.255 0.374
K 0.007 0.262 0.373
Ag 0.499 0.999 0.000
Ag 0.502 0.499 0.000
Ag 0.499 0.002 0.252
Ag 0.504 0.001 0.501
Pb 0.499 0.749 0.877
Pb 0.008 0.895 0.877
Pb 0.009 0.603 0.879
Pb 0.504 0.250 0.624
Pb 0.005 0.398 0.628
Pb 0.994 0.105 0.619
Pb 0.500 0.751 0.376
Pb 0.000 0.895 0.377
Pb 0.000 0.603 0.375
Pb 0.504 0.250 0.124
Pb 0.993 0.396 0.119
Pb 0.005 0.106 0.128
Au 0.505 0.999 0.749
Au 0.496 0.498 0.752
Au 0.500 0.501 0.501
Au 0.507 0.502 0.248
O 0.803 0.750 0.956
O 0.301 0.865 0.979
O 0.301 0.634 0.981
O 0.687 0.865 0.770
O 0.684 0.631 0.772
O 0.193 0.749 0.797
O 0.810 0.250 0.703
O 0.310 0.365 0.732
O 0.320 0.132 0.728
O 0.693 0.370 0.521
O 0.702 0.137 0.518
O 0.200 0.252 0.545
O 0.805 0.750 0.455
O 0.306 0.866 0.480
O 0.309 0.632 0.480
O 0.693 0.867 0.273
O 0.693 0.635 0.270
O 0.194 0.751 0.297
O 0.810 0.251 0.204
O 0.320 0.370 0.226
O 0.307 0.137 0.230
O 0.703 0.364 0.019
O 0.697 0.132 0.023
O 0.199 0.249 0.044
K has 6 O at 2.61–2.84 Å; Ag has 2 O at 2.05–2.07 Å; Pb has 4 or 6 O at 2.14–2.61 Å; Au has 2 O at 2.00–2.01 Å.
Volume 18.00 Å³/atom. Energy +2.1 meV/atom.
By those neighbours, the K polyhedra share faces with one another and form chains; no two Ag share an anion; the Pb polyhedra share edges with one another and form chains; no two Au share an anion. All the bonds between cations and anions together form a three-dimensional network.

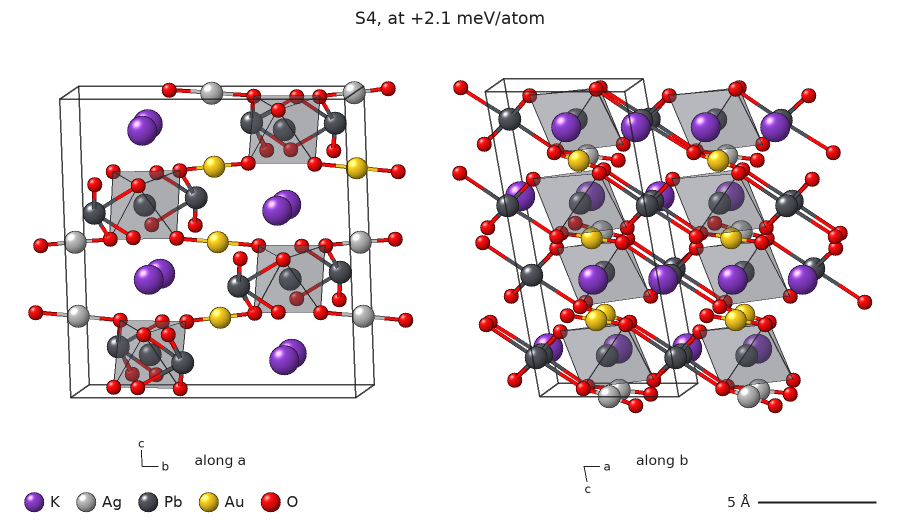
S4, at +2.1 meV/atom, seen along a (left) and along b (right), with its conventional cell outlined. Polyhedra are drawn round Pb where four to nine neighbours enclose it, and the bonds of K are left out.

S5, with 26 atoms in the cell that was calculated:
P1; a 6.927, b 8.054, c 9.476, α 82.4, β 69.5, γ 71.0
K 0.760 0.747 0.753
K 0.004 0.500 0.503
K 0.244 0.254 0.250
K 0.486 0.007 0.994
Ag 0.501 0.998 0.501
Ag 0.746 0.253 0.248
Pb 0.999 0.004 0.501
Pb 0.533 0.327 0.670
Pb 0.964 0.176 0.825
Pb 0.497 0.499 0.998
Pb 0.026 0.822 0.182
Pb 0.470 0.682 0.320
Au 0.993 0.502 0.004
Au 0.257 0.752 0.747
O 0.729 0.427 0.767
O 0.827 0.262 0.436
O 0.181 0.146 0.550
O 0.825 0.858 0.447
O 0.171 0.745 0.567
O 0.763 0.075 0.730
O 0.232 0.930 0.267
O 0.339 0.758 0.929
O 0.680 0.642 0.051
O 0.305 0.361 0.954
O 0.660 0.241 0.063
O 0.270 0.575 0.233
K has 6 O at 2.62–2.87 Å; Ag has 2 O at 2.06–2.07 Å; Pb has 4 or 6 O at 2.14–2.60 Å; Au has 2 O at 2.00–2.01 Å.
Volume 18.00 Å³/atom. Energy +2.2 meV/atom.
By those neighbours, the K polyhedra share faces with one another and form chains; no two Ag share an anion; the Pb polyhedra share edges with one another and form chains; no two Au share an anion. All the bonds between cations and anions together form a three-dimensional network.

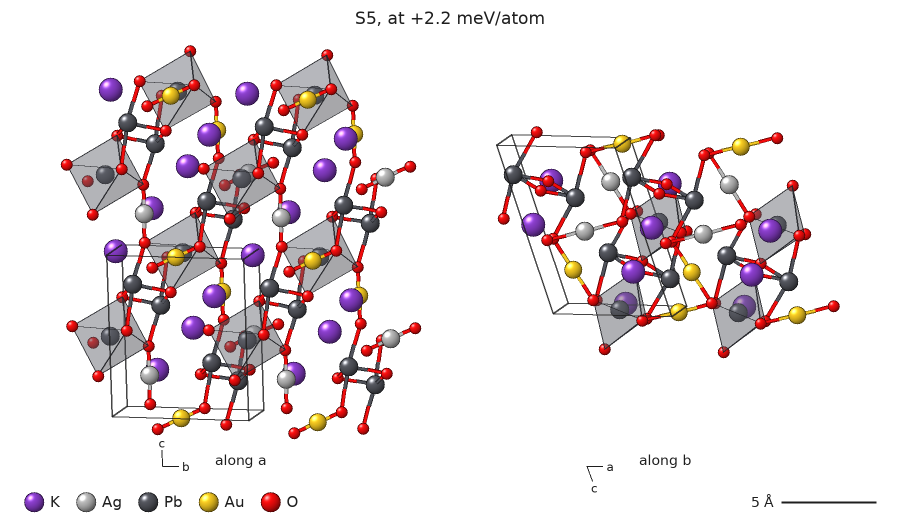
S5, at +2.2 meV/atom, seen along a (left) and along b (right), with its conventional cell outlined. Polyhedra are drawn round Pb where four to nine neighbours enclose it, and the bonds of K are left out.

S6, with 39 atoms in the cell that was calculated:
P1; a 8.724, b 8.756, c 9.578, α 78.5, β 78.2, γ 88.5
K 0.337 0.832 0.332
K 0.162 0.674 0.166
K 0.001 0.498 0.000
K 0.831 0.333 0.833
K 0.668 0.165 0.667
K 0.503 0.000 0.500
Ag 0.668 0.666 0.666
Ag 0.335 0.335 0.332
Ag 0.167 0.165 0.667
Pb 0.648 0.852 0.996
Pb 0.022 0.812 0.667
Pb 0.337 0.837 0.833
Pb 0.312 0.522 0.663
Pb 0.691 0.482 0.336
Pb 0.000 0.497 0.499
Pb 0.978 0.186 0.333
Pb 0.354 0.146 0.001
Pb 0.665 0.166 0.166
Au 0.999 0.003 0.996
Au 0.833 0.834 0.337
Au 0.499 0.501 0.000
O 0.014 0.749 0.427
O 0.652 0.916 0.247
O 0.250 0.519 0.429
O 0.416 0.146 0.242
O 0.286 0.785 0.626
O 0.383 0.883 0.042
O 0.680 0.416 0.089
O 0.318 0.587 0.910
O 0.916 0.184 0.087
O 0.084 0.820 0.907
O 0.954 0.451 0.290
O 0.047 0.549 0.708
O 0.355 0.084 0.758
O 0.984 0.248 0.570
O 0.588 0.852 0.760
O 0.750 0.479 0.572
O 0.618 0.116 0.959
O 0.716 0.218 0.372
K has 6 O at 2.62–2.85 Å; Ag has 2 O at 2.05–2.06 Å; Pb has 4 or 6 O at 2.14–2.58 Å; Au has 2 O at 2.00–2.01 Å.
Volume 17.99 Å³/atom. Energy +2.2 meV/atom.
By those neighbours, the K polyhedra share faces with one another and form chains; no two Ag share an anion; the Pb polyhedra share edges with one another and form chains; no two Au share an anion. All the bonds between cations and anions together form a three-dimensional network.

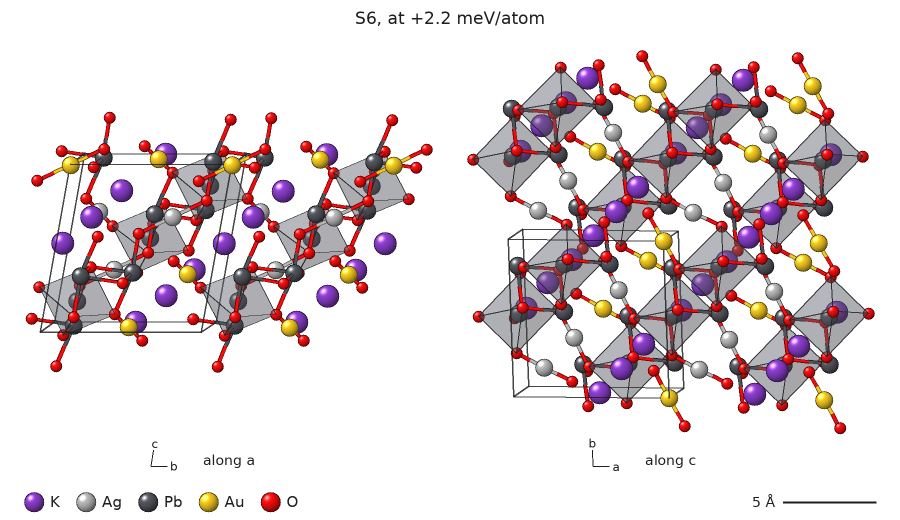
S6, at +2.2 meV/atom, seen along a (left) and along c (right), with its conventional cell outlined. Polyhedra are drawn round Pb where four to nine neighbours enclose it, and the bonds of K are left out.

S7, with 39 atoms in the cell that was calculated:
P-1; a 8.722, b 8.754, c 9.579, α 78.5, β 78.2, γ 88.5
K 2i 0.167 0.666 0.167
K 1c 0.000 0.500 0.000
K 2i 0.660 0.173 0.667
K 1f 0.500 0.000 0.500
Ag 2i 0.831 0.835 0.834
Ag 1b 0.000 0.000 0.500
Pb 2i 0.478 0.684 0.832
Pb 2i 0.852 0.644 0.503
Pb 2i 0.165 0.668 0.667
Pb 2i 0.809 0.020 0.165
Pb 1d 0.500 0.000 0.000
Au 2i 0.670 0.665 0.164
Au 1h 0.500 0.500 0.500
O 2i 0.851 0.582 0.255
O 2i 0.489 0.748 0.074
O 2i 0.086 0.351 0.262
O 2i 0.252 0.977 0.075
O 2i 0.118 0.618 0.459
O 2i 0.215 0.716 0.874
O 2i 0.186 0.916 0.593
O 2i 0.418 0.682 0.591
O 2i 0.453 0.949 0.792
K has 6 O at 2.63–2.83 Å; Ag has 2 O at 2.05–2.06 Å; Pb has 4 or 6 O at 2.14–2.54 Å; Au has 2 O at 2.01 Å.
Volume 17.99 Å³/atom. Energy +2.3 meV/atom.
By those neighbours, the K polyhedra share faces with one another and form chains; no two Ag share an anion; the Pb polyhedra share edges with one another and form chains; no two Au share an anion. All the bonds between cations and anions together form a three-dimensional network.

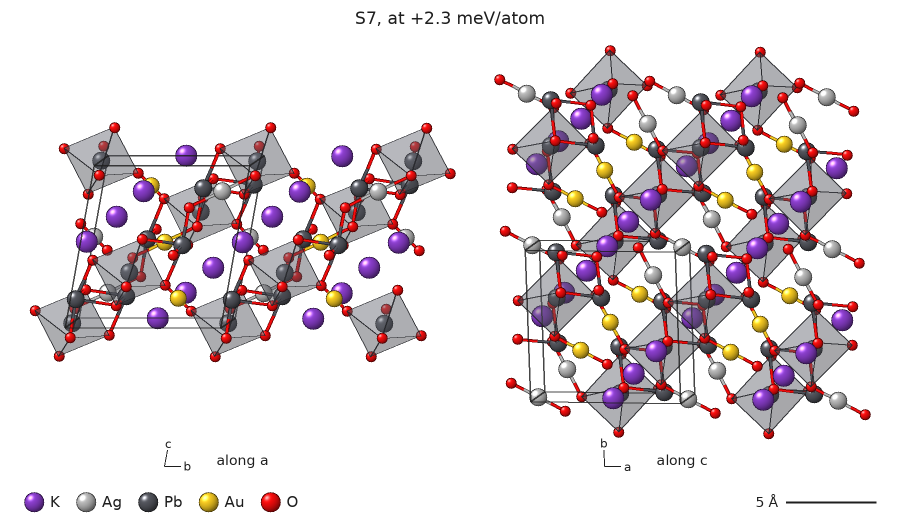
S7, at +2.3 meV/atom, seen along a (left) and along c (right), with its conventional cell outlined. Polyhedra are drawn round Pb where four to nine neighbours enclose it, and the bonds of K are left out.

S8, with 39 atoms in the cell that was calculated:
P1; a 6.576, b 8.720, c 13.236, α 73.0, β 84.5, γ 75.2
K 0.507 0.001 0.492
K 0.671 0.838 0.323
K 0.175 0.332 0.827
K 0.340 0.173 0.657
K 0.838 0.671 0.157
K 0.009 0.492 0.997
Ag 0.004 0.502 0.491
Ag 0.173 0.832 0.826
Ag 0.675 0.834 0.825
Pb 0.172 0.832 0.324
Pb 0.960 0.194 0.392
Pb 0.382 0.473 0.256
Pb 0.842 0.169 0.659
Pb 0.625 0.526 0.728
Pb 0.051 0.810 0.590
Pb 0.506 0.502 0.992
Pb 0.296 0.864 0.060
Pb 0.727 0.139 0.924
Au 0.838 0.169 0.160
Au 0.340 0.167 0.161
Au 0.508 0.502 0.491
O 0.432 0.734 0.222
O 0.914 0.934 0.428
O 0.279 0.053 0.312
O 0.065 0.616 0.335
O 0.359 0.741 0.465
O 0.986 0.930 0.184
O 0.102 0.067 0.556
O 0.580 0.266 0.762
O 0.946 0.387 0.647
O 0.739 0.949 0.669
O 0.021 0.076 0.802
O 0.657 0.263 0.517
O 0.767 0.400 0.891
O 0.245 0.605 0.093
O 0.610 0.722 0.979
O 0.400 0.280 0.009
O 0.691 0.409 0.134
O 0.326 0.588 0.851
K has 6 O at 2.62–2.85 Å; Ag has 2 O at 2.05–2.06 Å; Pb has 4 or 6 O at 2.14–2.56 Å; Au has 2 O at 2.01–2.02 Å.
Volume 17.99 Å³/atom. Energy +2.9 meV/atom.
By those neighbours, the K polyhedra share faces with one another and form chains; no two Ag share an anion; the Pb polyhedra share edges with one another and form chains; no two Au share an anion. All the bonds between cations and anions together form a three-dimensional network.

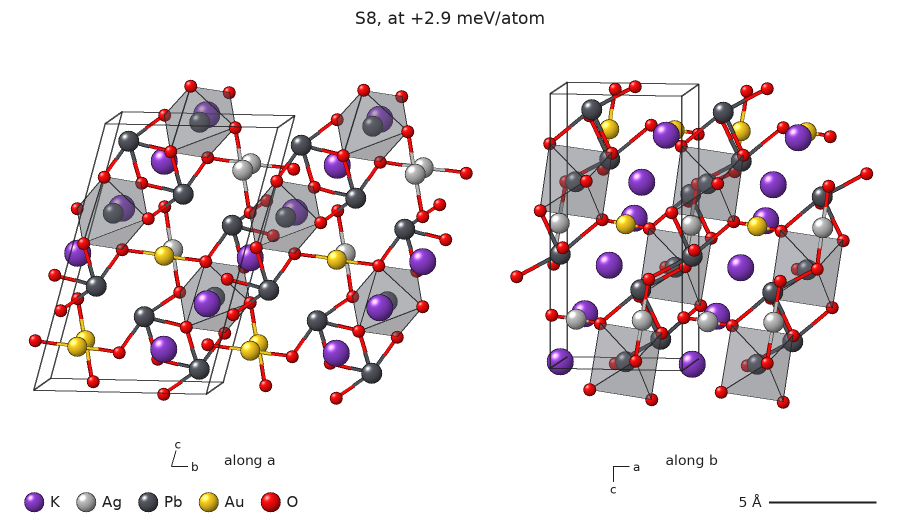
S8, at +2.9 meV/atom, seen along a (left) and along b (right), with its conventional cell outlined. Polyhedra are drawn round Pb where four to nine neighbours enclose it, and the bonds of K are left out.

S9, with 26 atoms in the cell that was calculated:
P2/c; a 5.919, b 12.192, c 6.579, α 90.0, β 99.9, γ 90.0
K 2f 0.500 0.256 0.750
K 2e 0.000 0.250 0.750
Ag 2d 0.500 0.000 0.000
Pb 2f 0.500 0.250 0.250
Pb 2e 0.000 0.106 0.250
Pb 2e 0.000 0.398 0.250
Au 2b 0.500 0.500 0.500
O 4g 0.195 0.251 0.409
O 4g 0.694 0.135 0.458
O 4g 0.691 0.368 0.459
K has 6 O at 2.63–2.82 Å; Ag has 2 O at 2.05 Å; Pb has 4 or 6 O at 2.15–2.50 Å; Au has 2 O at 2.01 Å.
Volume 17.99 Å³/atom. Energy +3.7 meV/atom.
By those neighbours, the K polyhedra share faces with one another and form chains; no two Ag share an anion; the Pb polyhedra share edges with one another and form chains; no two Au share an anion. All the bonds between cations and anions together form a three-dimensional network.

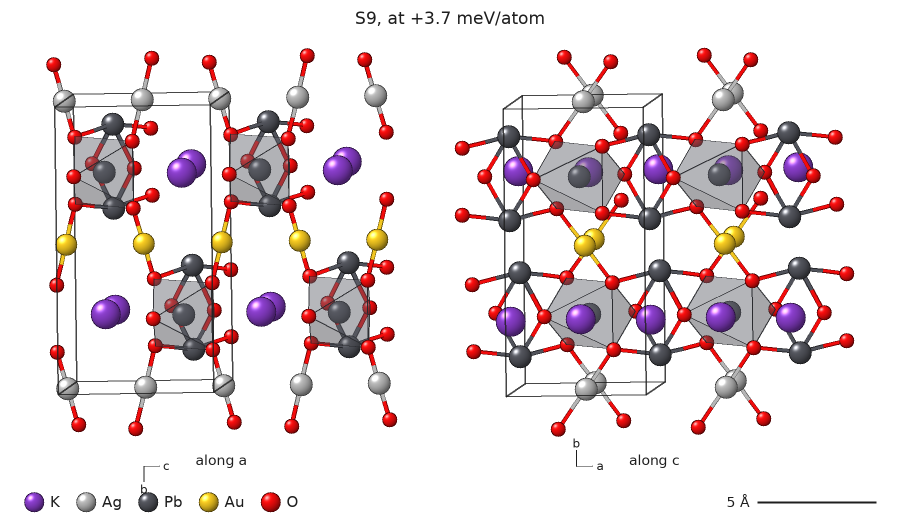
S9, at +3.7 meV/atom, seen along a (left) and along c (right), with its conventional cell outlined. Polyhedra are drawn round Pb where four to nine neighbours enclose it, and the bonds of K are left out.

S10, with 26 atoms in the cell that was calculated:
P1; a 5.947, b 7.009, c 11.722, α 83.4, β 88.2, γ 86.4
K 0.022 0.250 0.253
K 0.522 0.248 0.253
K 0.261 0.822 0.787
K 0.784 0.672 0.718
Ag 0.522 0.748 0.253
Ag 0.522 0.247 0.753
Pb 0.072 0.729 0.088
Pb 0.971 0.768 0.416
Pb 0.434 0.972 0.498
Pb 0.913 0.176 0.567
Pb 0.131 0.319 0.940
Pb 0.610 0.524 0.008
Au 0.613 0.022 0.013
Au 0.430 0.474 0.493
O 0.782 0.244 0.050
O 0.261 0.251 0.456
O 0.750 0.570 0.169
O 0.294 0.927 0.336
O 0.274 0.437 0.088
O 0.770 0.060 0.417
O 0.606 0.694 0.522
O 0.438 0.802 0.983
O 0.581 0.019 0.655
O 0.463 0.476 0.850
O 0.101 0.885 0.575
O 0.943 0.611 0.931
K has 5 or 6 O at 2.54–2.86 Å; Ag has 2 O at 2.08 Å; Pb has 4 or 6 O at 2.13–2.52 Å; Au has 2 O at 1.99–2.00 Å.
Volume 18.63 Å³/atom. Energy +11.3 meV/atom.
By those neighbours, the K polyhedra share edges and faces with one another and form chains; no two Ag share an anion; the Pb polyhedra share edges with one another and form chains; no two Au share an anion. All the bonds between cations and anions together form a three-dimensional network.

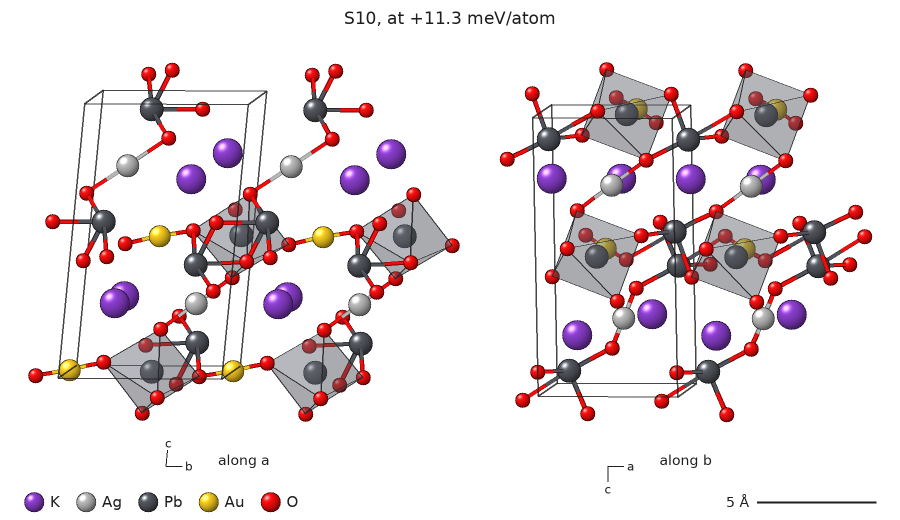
S10, at +11.3 meV/atom, seen along a (left) and along b (right), with its conventional cell outlined. Polyhedra are drawn round Pb where four to nine neighbours enclose it, and the bonds of K are left out.

S11, with 52 atoms in the cell that was calculated:
P1; a 5.952, b 6.819, c 23.355, α 84.8, β 83.3, γ 84.8
K 0.625 0.755 0.876
K 0.125 0.756 0.876
K 0.886 0.249 0.624
K 0.377 0.242 0.627
K 0.093 0.724 0.376
K 0.576 0.819 0.385
K 0.368 0.257 0.126
K 0.867 0.258 0.126
Ag 0.996 0.006 0.001
Ag 0.254 0.502 0.751
Ag 0.500 0.988 0.509
Ag 0.735 0.511 0.252
Pb 0.727 0.226 0.785
Pb 0.524 0.284 0.966
Pb 0.254 0.002 0.751
Pb 0.979 0.724 0.541
Pb 0.782 0.779 0.716
Pb 0.535 0.474 0.502
Pb 0.207 0.230 0.285
Pb 0.065 0.233 0.459
Pb 0.737 0.009 0.251
Pb 0.468 0.729 0.036
Pb 0.266 0.786 0.216
Pb 0.996 0.506 0.001
Au 0.126 0.256 0.876
Au 0.376 0.742 0.627
Au 0.642 0.289 0.373
Au 0.866 0.757 0.126
O 0.895 0.433 0.920
O 0.357 0.078 0.831
O 0.819 0.785 0.977
O 0.431 0.723 0.775
O 0.341 0.590 0.962
O 0.909 0.919 0.790
O 0.152 0.928 0.670
O 0.597 0.551 0.586
O 0.078 0.281 0.726
O 0.728 0.201 0.522
O 0.599 0.085 0.711
O 0.186 0.413 0.532
O 0.424 0.468 0.419
O 0.849 0.091 0.330
O 0.205 0.913 0.475
O 0.912 0.734 0.275
O 0.793 0.661 0.470
O 0.392 0.926 0.290
O 0.634 0.934 0.170
O 0.098 0.581 0.082
O 0.565 0.287 0.226
O 0.174 0.228 0.024
O 0.083 0.092 0.211
O 0.652 0.422 0.040
K has 5 or 6 O at 2.59–3.03 Å (uncounted ones from 3.13); Ag has 2 O at 2.07–2.14 Å; Pb has 3 to 6 O at 2.12–2.59 Å; Au has 2 O at 1.99–2.00 Å.
Volume 17.97 Å³/atom. Energy +13.0 meV/atom.
By those neighbours, the K polyhedra share edges and faces with one another and form chains; no two Ag share an anion; the Pb polyhedra share corners and edges with one another and form chains and sheets; no two Au share an anion. All the bonds between cations and anions together form a three-dimensional network.

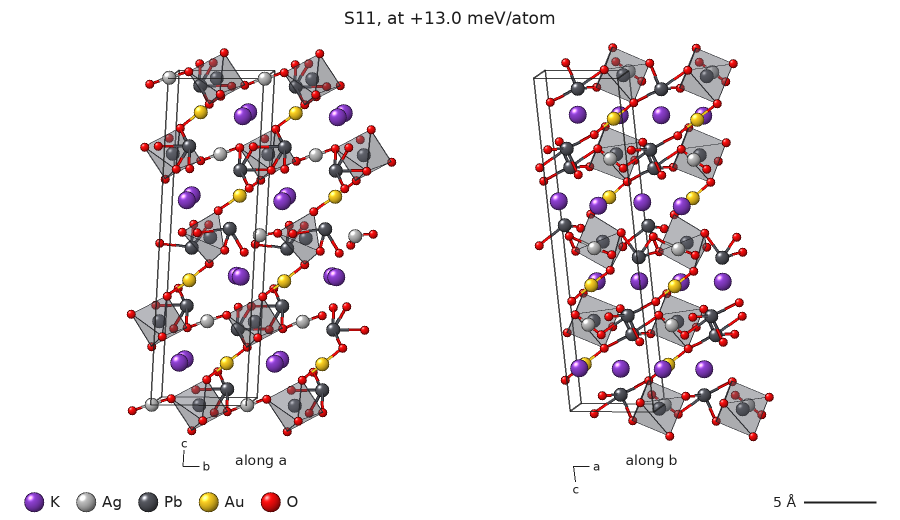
S11, at +13.0 meV/atom, seen along a (left) and along b (right), with its conventional cell outlined. Polyhedra are drawn round Pb where four to nine neighbours enclose it, and the bonds of K are left out.

S12, with 52 atoms in the cell that was calculated:
P1; a 8.761, b 9.577, c 11.597, α 92.3, β 98.5, γ 98.9
K 0.753 0.744 0.493
K 0.989 0.007 0.830
K 0.511 0.487 0.489
K 0.010 0.497 0.995
K 0.729 0.295 0.028
K 0.250 0.252 0.497
K 0.002 0.000 0.506
K 0.217 0.778 0.015
Ag 0.007 0.497 0.503
Ag 0.250 0.236 0.010
Ag 0.499 0.003 0.500
Ag 0.612 0.862 0.737
Pb 0.619 0.880 0.248
Pb 0.482 0.527 0.173
Pb 0.879 0.632 0.748
Pb 0.749 0.279 0.681
Pb 0.260 0.723 0.331
Pb 0.122 0.377 0.250
Pb 0.979 0.026 0.177
Pb 0.524 0.497 0.811
Pb 0.369 0.131 0.743
Pb 0.512 0.997 0.963
Pb 0.234 0.768 0.682
Pb 0.760 0.225 0.334
Au 0.733 0.742 0.998
Au 0.877 0.634 0.251
Au 0.137 0.391 0.752
Au 0.371 0.125 0.249
O 0.511 0.684 0.328
O 0.854 0.835 0.292
O 0.689 0.006 0.413
O 0.817 0.486 0.592
O 0.632 0.655 0.693
O 0.989 0.802 0.659
O 0.767 0.438 0.829
O 0.117 0.590 0.803
O 0.914 0.749 0.913
O 0.052 0.248 0.088
O 0.894 0.432 0.214
O 0.235 0.570 0.172
O 0.009 0.185 0.332
O 0.355 0.326 0.291
O 0.195 0.505 0.413
O 0.310 0.998 0.587
O 0.145 0.191 0.701
O 0.496 0.316 0.669
O 0.289 0.932 0.832
O 0.607 0.068 0.799
O 0.435 0.216 0.923
O 0.553 0.742 0.089
O 0.386 0.923 0.209
O 0.733 0.075 0.175
K has 4 to 6 O at 2.59–3.01 Å; Ag has 2 O at 2.06–2.08 Å; Pb has 3 to 6 O at 2.12–2.69 Å (uncounted ones from 2.73); Au has 2 O at 1.99–2.02 Å.
Volume 18.25 Å³/atom. Energy +13.1 meV/atom.
By those neighbours, the K polyhedra share corners, edges and faces with one another and form chains; no two Ag share an anion; the Pb polyhedra share corners, edges and faces with one another and form chains; no two Au share an anion. All the bonds between cations and anions together form a three-dimensional network.

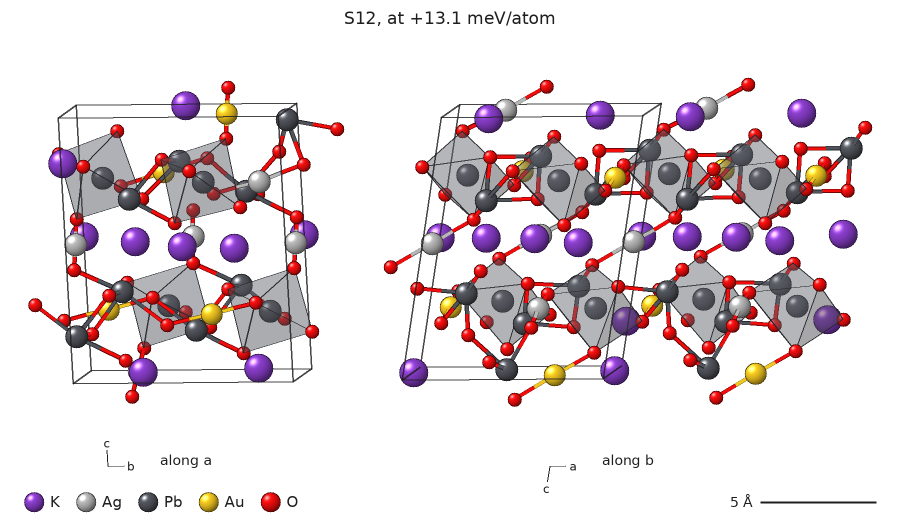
S12, at +13.1 meV/atom, seen along a (left) and along b (right), with its conventional cell outlined. Polyhedra are drawn round Pb where four to nine neighbours enclose it, and the bonds of K are left out.

S13, with 52 atoms in the cell that was calculated:
P1; a 5.957, b 6.885, c 23.446, α 84.2, β 83.0, γ 84.4
K 0.627 0.759 0.876
K 0.125 0.761 0.877
K 0.885 0.243 0.621
K 0.371 0.287 0.633
K 0.112 0.679 0.360
K 0.040 0.256 0.460
K 0.367 0.266 0.125
K 0.867 0.254 0.125
Ag 0.998 0.008 0.001
Ag 0.253 0.511 0.755
Ag 0.486 0.006 0.509
Ag 0.736 0.499 0.249
Pb 0.728 0.232 0.787
Pb 0.527 0.288 0.966
Pb 0.256 0.011 0.752
Pb 0.955 0.734 0.535
Pb 0.783 0.792 0.717
Pb 0.494 0.497 0.506
Pb 0.208 0.209 0.284
Pb 0.737 0.995 0.250
Pb 0.584 0.778 0.395
Pb 0.471 0.730 0.035
Pb 0.275 0.787 0.208
Pb 0.998 0.508 0.001
Au 0.126 0.259 0.877
Au 0.392 0.773 0.627
Au 0.642 0.269 0.372
Au 0.865 0.757 0.124
O 0.897 0.438 0.920
O 0.354 0.080 0.833
O 0.822 0.787 0.977
O 0.434 0.732 0.775
O 0.343 0.591 0.961
O 0.912 0.927 0.791
O 0.160 0.945 0.671
O 0.619 0.593 0.582
O 0.077 0.291 0.730
O 0.654 0.225 0.532
O 0.600 0.096 0.713
O 0.159 0.452 0.544
O 0.438 0.465 0.415
O 0.852 0.072 0.329
O 0.331 0.796 0.473
O 0.921 0.721 0.267
O 0.807 0.629 0.461
O 0.393 0.908 0.286
O 0.635 0.936 0.167
O 0.097 0.579 0.081
O 0.565 0.275 0.227
O 0.174 0.229 0.024
O 0.084 0.087 0.210
O 0.653 0.426 0.039
K has 4 to 6 O at 2.58–3.05 Å; Ag has 2 O at 2.04–2.09 Å; Pb has 3 to 6 O at 2.09–2.63 Å; Au has 2 O at 2.00–2.01 Å.
Volume 18.20 Å³/atom. Energy +13.2 meV/atom.
By those neighbours, the K polyhedra share corners, edges and faces with one another and form chains; no two Ag share an anion; the Pb polyhedra share corners, edges and faces with one another and form chains; no two Au share an anion. All the bonds between cations and anions together form a three-dimensional network.

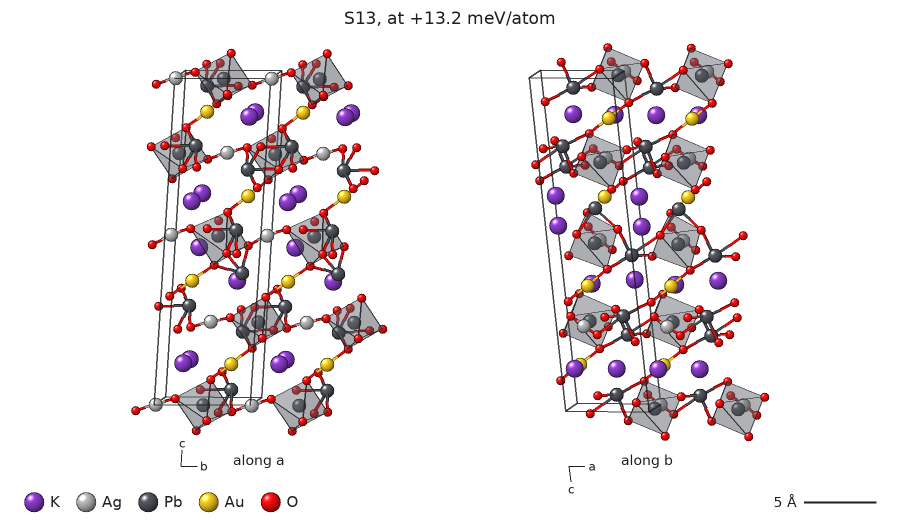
S13, at +13.2 meV/atom, seen along a (left) and along b (right), with its conventional cell outlined. Polyhedra are drawn round Pb where four to nine neighbours enclose it, and the bonds of K are left out.

S14, with 52 atoms in the cell that was calculated:
P1; a 8.851, b 9.451, c 12.979, α 71.3, β 70.5, γ 80.8
K 0.239 0.261 0.748
K 0.987 0.511 0.747
K 0.672 0.931 0.215
K 0.301 0.086 0.283
K 0.744 0.765 0.745
K 0.495 0.014 0.746
K 0.171 0.434 0.214
K 0.801 0.588 0.280
Ag 0.242 0.761 0.747
Ag 0.710 0.323 0.990
Ag 0.238 0.761 0.246
Ag 0.740 0.259 0.249
Pb 0.368 0.449 0.913
Pb 0.107 0.074 0.582
Pb 0.518 0.950 0.503
Pb 0.915 0.828 0.432
Pb 0.566 0.691 0.059
Pb 0.959 0.574 0.991
Pb 0.868 0.951 0.914
Pb 0.608 0.574 0.584
Pb 0.017 0.452 0.501
Pb 0.415 0.326 0.435
Pb 0.066 0.195 0.060
Pb 0.464 0.068 0.995
Au 0.265 0.697 0.509
Au 0.740 0.263 0.748
Au 0.214 0.824 0.986
Au 0.769 0.199 0.504
O 0.753 0.543 0.949
O 0.221 0.482 0.546
O 0.998 0.744 0.830
O 0.487 0.778 0.663
O 0.125 0.398 0.912
O 0.855 0.625 0.580
O 0.301 0.911 0.479
O 0.676 0.103 0.021
O 0.046 0.627 0.344
O 0.428 0.895 0.152
O 0.678 0.779 0.426
O 0.302 0.244 0.068
O 0.259 0.039 0.948
O 0.725 0.984 0.543
O 0.503 0.243 0.832
O 0.976 0.281 0.665
O 0.624 0.897 0.913
O 0.353 0.122 0.583
O 0.806 0.413 0.473
O 0.175 0.610 0.017
O 0.546 0.126 0.347
O 0.930 0.394 0.146
O 0.178 0.278 0.427
O 0.800 0.743 0.069
K has 5 or 6 O at 2.52–2.86 Å; Ag has 2 O at 2.03–2.08 Å; Pb has 4 or 6 O at 2.11–2.54 Å; Au has 2 O at 1.99–2.02 Å.
Volume 18.60 Å³/atom. Energy +13.3 meV/atom.
By those neighbours, the K polyhedra share edges and faces with one another and form chains; no two Ag share an anion; the Pb polyhedra share edges with one another and form chains; no two Au share an anion. All the bonds between cations and anions together form a three-dimensional network.

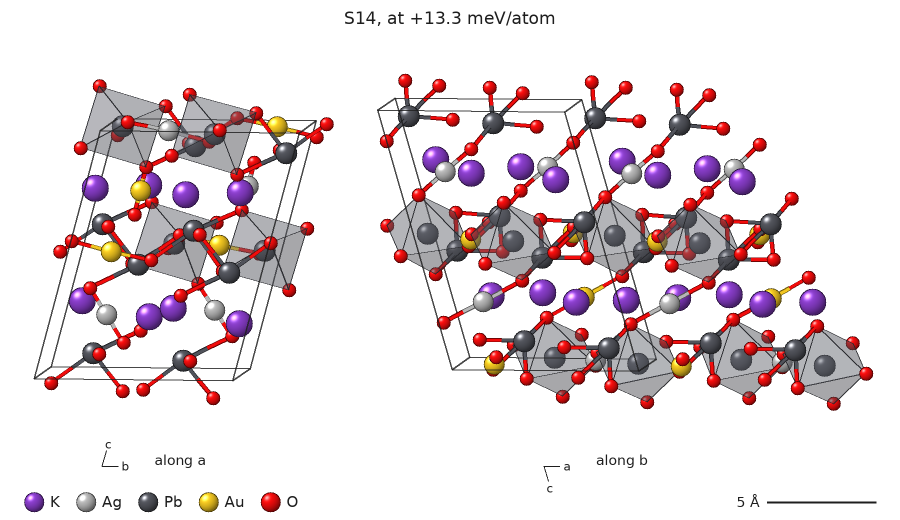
S14, at +13.3 meV/atom, seen along a (left) and along b (right), with its conventional cell outlined. Polyhedra are drawn round Pb where four to nine neighbours enclose it, and the bonds of K are left out.

S15, with 52 atoms in the cell that was calculated:
P1; a 8.851, b 9.453, c 12.981, α 71.2, β 70.4, γ 80.8
K 0.238 0.261 0.748
K 0.995 0.515 0.745
K 0.676 0.935 0.213
K 0.305 0.088 0.280
K 0.733 0.756 0.750
K 0.484 0.008 0.750
K 0.179 0.435 0.213
K 0.808 0.589 0.280
Ag 0.240 0.761 0.249
Ag 0.740 0.261 0.748
Ag 0.739 0.262 0.247
Ag 0.766 0.197 0.507
Pb 0.370 0.449 0.911
Pb 0.112 0.071 0.583
Pb 0.519 0.950 0.502
Pb 0.914 0.827 0.438
Pb 0.562 0.697 0.060
Pb 0.961 0.569 0.994
Pb 0.872 0.947 0.913
Pb 0.610 0.571 0.580
Pb 0.016 0.450 0.502
Pb 0.412 0.330 0.433
Pb 0.064 0.193 0.061
Pb 0.461 0.073 0.992
Au 0.236 0.762 0.748
Au 0.714 0.324 0.986
Au 0.270 0.699 0.504
Au 0.209 0.823 0.990
O 0.757 0.539 0.949
O 0.224 0.484 0.544
O 0.999 0.742 0.831
O 0.473 0.781 0.667
O 0.124 0.397 0.914
O 0.853 0.622 0.584
O 0.308 0.913 0.472
O 0.677 0.110 0.017
O 0.049 0.625 0.346
O 0.433 0.895 0.148
O 0.679 0.778 0.426
O 0.301 0.243 0.069
O 0.254 0.038 0.951
O 0.723 0.977 0.547
O 0.495 0.244 0.831
O 0.983 0.276 0.662
O 0.625 0.900 0.912
O 0.356 0.126 0.581
O 0.799 0.416 0.479
O 0.172 0.609 0.021
O 0.549 0.128 0.345
O 0.932 0.394 0.151
O 0.177 0.278 0.425
O 0.800 0.744 0.068
K has 5 or 6 O at 2.52–2.87 Å; Ag has 2 O at 2.03–2.09 Å; Pb has 4 or 6 O at 2.13–2.54 Å; Au has 2 O at 1.99–2.02 Å.
Volume 18.60 Å³/atom. Energy +13.3 meV/atom.
By those neighbours, the K polyhedra share edges and faces with one another and form chains; no two Ag share an anion; the Pb polyhedra share edges with one another and form chains; no two Au share an anion. All the bonds between cations and anions together form a three-dimensional network.

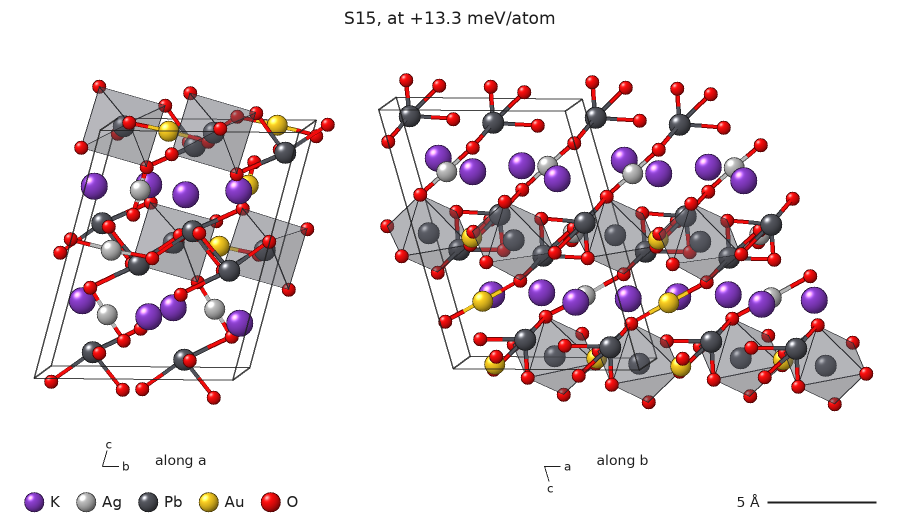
S15, at +13.3 meV/atom, seen along a (left) and along b (right), with its conventional cell outlined. Polyhedra are drawn round Pb where four to nine neighbours enclose it, and the bonds of K are left out.

S16, with 52 atoms in the cell that was calculated:
P1; a 6.570, b 12.252, c 13.301, α 117.1, β 94.5, γ 91.1
K 0.871 0.384 0.261
K 0.987 0.496 0.507
K 0.113 0.647 0.755
K 0.235 0.753 0.005
K 0.366 0.880 0.253
K 0.488 0.988 0.499
K 0.110 0.296 0.756
K 0.611 0.133 0.742
Ag 0.975 0.006 0.010
Ag 0.249 0.250 0.502
Ag 0.482 0.508 0.015
Ag 0.743 0.752 0.507
Pb 0.376 0.529 0.264
Pb 0.360 0.230 0.251
Pb 0.486 0.504 0.506
Pb 0.620 0.780 0.765
Pb 0.603 0.484 0.751
Pb 0.737 0.753 0.008
Pb 0.875 0.026 0.263
Pb 0.864 0.733 0.255
Pb 0.993 0.006 0.507
Pb 0.666 0.257 0.007
Pb 0.096 0.977 0.742
Pb 0.187 0.251 0.002
Au 0.730 0.249 0.500
Au 0.984 0.507 0.009
Au 0.228 0.745 0.496
Au 0.493 0.009 0.015
O 0.646 0.342 0.413
O 0.072 0.425 0.104
O 0.650 0.569 0.407
O 0.076 0.190 0.114
O 0.472 0.331 0.157
O 0.257 0.424 0.353
O 0.900 0.589 0.913
O 0.319 0.665 0.592
O 0.889 0.820 0.908
O 0.326 0.437 0.607
O 0.720 0.584 0.659
O 0.500 0.676 0.854
O 0.139 0.833 0.405
O 0.575 0.916 0.099
O 0.154 0.067 0.404
O 0.570 0.690 0.104
O 0.973 0.831 0.157
O 0.759 0.924 0.354
O 0.414 0.106 0.932
O 0.815 0.162 0.589
O 0.409 0.321 0.927
O 0.828 0.937 0.605
O 0.225 0.064 0.648
O 0.976 0.159 0.858
K has 4 or 6 O at 2.59–3.07 Å; Ag has 2 O at 2.05–2.09 Å; Pb has 3 to 6 O at 2.10–2.65 Å (uncounted ones from 2.72); Au has 2 O at 1.98–2.01 Å.
Volume 18.23 Å³/atom. Energy +13.9 meV/atom.

S17, with 52 atoms in the cell that was calculated:
P1; a 8.859, b 9.511, c 11.505, α 93.4, β 98.0, γ 99.3
K 0.744 0.747 0.497
K 0.981 0.017 0.823
K 0.496 0.500 0.497
K 0.998 0.480 0.001
K 0.730 0.260 0.013
K 0.251 0.252 0.503
K 0.995 0.005 0.508
K 0.509 0.987 0.000
Ag 0.761 0.745 0.009
Ag 0.998 0.500 0.498
Ag 0.255 0.245 0.008
Ag 0.498 0.003 0.502
Pb 0.626 0.875 0.253
Pb 0.482 0.525 0.169
Pb 0.876 0.633 0.744
Pb 0.739 0.276 0.677
Pb 0.259 0.730 0.316
Pb 0.125 0.374 0.252
Pb 0.988 0.020 0.181
Pb 0.518 0.484 0.824
Pb 0.374 0.125 0.756
Pb 0.234 0.775 0.659
Pb 0.764 0.228 0.329
Pb 0.197 0.767 0.959
Au 0.875 0.624 0.252
Au 0.143 0.391 0.761
Au 0.378 0.126 0.252
Au 0.620 0.873 0.749
O 0.505 0.684 0.328
O 0.856 0.826 0.298
O 0.690 0.009 0.416
O 0.809 0.486 0.589
O 0.640 0.670 0.705
O 0.988 0.797 0.651
O 0.766 0.442 0.831
O 0.115 0.592 0.808
O 0.944 0.760 0.913
O 0.058 0.235 0.089
O 0.894 0.421 0.207
O 0.235 0.561 0.166
O 0.011 0.184 0.335
O 0.356 0.327 0.296
O 0.189 0.510 0.412
O 0.307 0.998 0.590
O 0.154 0.191 0.708
O 0.495 0.316 0.672
O 0.268 0.919 0.827
O 0.607 0.076 0.797
O 0.441 0.255 0.918
O 0.568 0.742 0.091
O 0.398 0.925 0.208
O 0.742 0.066 0.173
K has 4 or 6 O at 2.56–2.99 Å; Ag has 2 O at 2.06–2.09 Å; Pb has 3 to 6 O at 2.13–2.65 Å (uncounted ones from 2.71); Au has 2 O at 1.98–2.02 Å.
Volume 18.16 Å³/atom. Energy +14.1 meV/atom.

S18, with 52 atoms in the cell that was calculated:
P1; a 6.973, b 11.584, c 12.589, α 107.8, β 100.4, γ 93.0
K 0.750 0.606 0.997
K 0.503 0.994 0.497
K 0.383 0.867 0.248
K 0.598 0.120 0.741
K 0.983 0.504 0.497
K 0.882 0.363 0.248
K 0.215 0.760 0.997
K 0.123 0.625 0.745
Ag 0.377 0.377 0.254
Ag 0.376 0.376 0.751
Ag 0.883 0.880 0.260
Ag 0.100 0.112 0.753
Pb 0.112 0.624 0.246
Pb 0.458 0.671 0.493
Pb 0.373 0.873 0.751
Pb 0.722 0.938 0.003
Pb 0.037 0.829 0.505
Pb 0.781 0.294 0.981
Pb 0.624 0.122 0.257
Pb 0.967 0.178 0.505
Pb 0.297 0.087 0.010
Pb 0.885 0.381 0.755
Pb 0.245 0.438 0.003
Pb 0.532 0.322 0.504
Au 0.125 0.119 0.256
Au 0.616 0.623 0.747
Au 0.617 0.615 0.243
Au 0.872 0.877 0.750
O 0.997 0.452 0.094
O 0.275 0.779 0.401
O 0.240 0.516 0.347
O 0.018 0.747 0.162
O 0.878 0.613 0.335
O 0.353 0.621 0.149
O 0.218 0.719 0.596
O 0.526 0.031 0.902
O 0.488 0.754 0.845
O 0.247 0.985 0.651
O 0.139 0.877 0.841
O 0.604 0.877 0.659
O 0.472 0.971 0.099
O 0.776 0.280 0.407
O 0.737 0.011 0.354
O 0.508 0.236 0.161
O 0.390 0.125 0.351
O 0.858 0.115 0.162
O 0.721 0.223 0.604
O 0.066 0.524 0.894
O 0.975 0.256 0.852
O 0.751 0.490 0.655
O 0.651 0.378 0.850
O 0.101 0.367 0.651
K has 4 or 6 O at 2.56–2.93 Å; Ag has 2 O at 2.04–2.09 Å; Pb has 3 to 6 O at 2.09–2.71 Å (uncounted ones from 2.73); Au has 2 O at 1.98–2.01 Å.
Volume 18.19 Å³/atom. Energy +14.1 meV/atom.

S19, with 52 atoms in the cell that was calculated:
P1; a 8.104, b 9.493, c 13.587, α 106.2, β 104.3, γ 98.4
K 0.373 0.741 0.146
K 0.252 0.010 0.249
K 0.127 0.260 0.373
K 0.003 0.509 0.497
K 0.888 0.745 0.646
K 0.746 0.015 0.736
K 0.271 0.894 0.880
K 0.503 0.521 0.004
Ag 0.991 0.001 0.001
Ag 0.753 0.507 0.250
Ag 0.493 0.004 0.498
Ag 0.272 0.491 0.749
Pb 0.715 0.081 0.145
Pb 0.023 0.410 0.098
Pb 0.628 0.258 0.374
Pb 0.471 0.594 0.401
Pb 0.791 0.930 0.358
Pb 0.378 0.756 0.634
Pb 0.193 0.063 0.630
Pb 0.535 0.421 0.602
Pb 0.122 0.243 0.869
Pb 0.960 0.570 0.892
Pb 0.547 0.213 0.870
Pb 0.883 0.756 0.127
Au 0.124 0.760 0.381
Au 0.884 0.265 0.623
Au 0.635 0.764 0.879
Au 0.384 0.254 0.125
O 0.108 0.712 0.226
O 0.650 0.806 0.035
O 0.062 0.821 0.046
O 0.703 0.695 0.210
O 0.165 0.476 0.987
O 0.585 0.021 0.262
O 0.859 0.211 0.467
O 0.398 0.302 0.279
O 0.805 0.319 0.290
O 0.451 0.195 0.458
O 0.921 0.991 0.241
O 0.338 0.524 0.511
O 0.616 0.720 0.725
O 0.143 0.805 0.538
O 0.544 0.818 0.543
O 0.201 0.668 0.703
O 0.671 0.490 0.490
O 0.068 0.027 0.750
O 0.358 0.198 0.967
O 0.908 0.314 0.780
O 0.330 0.314 0.803
O 0.948 0.186 0.955
O 0.417 0.001 0.732
O 0.833 0.522 0.011
K has 4 or 6 O at 2.55–3.08 Å; Ag has 2 O at 2.05–2.09 Å; Pb has 3 to 6 O at 2.09–2.57 Å; Au has 2 O at 1.99–2.02 Å.
Volume 18.20 Å³/atom. Energy +14.5 meV/atom.
